# The orderings of LiErAlPbBr9 on framework F3

The nominal charges in LiErAlPbBr9 are Li +1, Er +3, Al +3, Pb +2 and Br -1. This lists ways in which its elements can be arranged on one framework, each relaxed, atoms and cell together. These energies come from a learned interatomic potential, not from DFT, and are for static structures at zero pressure.

Framework F3 was taken from state S3. In its cell of 52 atoms, Li and Pb share sites, which gives 70 arrangements. With the shared sites taken as alike it has space group P1, and 2 symmetry operations map the cell on itself. Symmetry leaves 38 distinct ones, and all were relaxed. In 7 the atoms left the framework as they relaxed.

The mean cell, in Å and degrees: a 11.390, b 12.591, c 13.285, α 100.7, β 70.7, γ 76.3
Its other atoms, in fractional coordinates:
Er 0.937 0.775 0.141
Er 0.076 0.702 0.380
Er 0.937 0.270 0.640
Er 0.069 0.200 0.885
Al 0.478 0.760 0.548
Al 0.504 0.736 0.972
Al 0.478 0.255 0.046
Al 0.503 0.233 0.474
Br 0.836 0.595 0.142
Br 0.944 0.271 0.110
Br 0.456 0.876 0.438
Br 0.270 0.768 0.655
Br 0.584 0.310 0.156
Br 0.011 0.970 0.154
Br 0.695 0.903 0.159
Br 0.835 0.332 0.874
Br 0.533 0.614 0.077
Br 0.713 0.731 0.866
Br 0.386 0.910 0.086
Br 0.977 0.517 0.379
Br 0.304 0.561 0.365
Br 0.159 0.141 0.652
Br 0.399 0.170 0.366
Br 0.158 0.888 0.383
Br 0.606 0.584 0.440
Br 0.037 0.213 0.414
Br 0.837 0.091 0.636
Br 0.948 0.766 0.607
Br 0.452 0.380 0.945
Br 0.271 0.261 0.155
Br 0.581 0.826 0.657
Br 0.011 0.466 0.652
Br 0.695 0.400 0.660
Br 0.838 0.833 0.375
Br 0.528 0.113 0.581
Br 0.711 0.229 0.368
Br 0.384 0.408 0.587
Br 0.968 0.018 0.886
Br 0.296 0.060 0.871
Br 0.161 0.644 0.149
Br 0.404 0.672 0.862
Br 0.154 0.386 0.883
Br 0.601 0.084 0.926
Br 0.039 0.711 0.914
The shared sites:
1 0.585 0.744 0.228
2 0.939 0.535 0.896
3 0.223 0.376 0.370
4 0.814 0.121 0.109
5 0.580 0.240 0.735
6 0.942 0.033 0.392
7 0.219 0.879 0.868
8 0.802 0.619 0.609

Each line gives the elements on the shared sites in that order, the space group before relaxing if it isn't P1, the number of arrangements that symmetry makes the same as this one, the relaxed volume in Å³/atom, and the energy in meV per atom above the lowest state of LiErAlPbBr9 that the search found. 

Pb Li Pb Li Pb Li Li Pb, ×2, 32.07, +19.0, left the framework
Pb Pb Li Li Pb Pb Li Li, ×1, 33.00, +23.3
Li Pb Pb Li Pb Pb Li Li, ×2, 32.60, +24.3
Li Li Li Li Pb Pb Pb Pb, ×2, 31.95, +16.8, left the framework
Pb Li Li Pb Li Pb Pb Li, ×2, 31.89, +19.6
Li Pb Li Pb Li Pb Li Pb, ×1, 32.26, +11.3
Li Li Pb Pb Li Pb Pb Li, ×2, 31.84, +12.2
Li Li Li Pb Pb Pb Li Pb, ×2, 31.93, +18.0
Li Li Pb Pb Li Pb Li Pb, ×2, 31.89, +11.6
Pb Li Pb Pb Pb Li Li Li, ×2, 31.90, +22.9
Pb Li Li Pb Li Pb Li Pb, ×2, 32.17, +17.9
Li Li Pb Pb Li Li Pb Pb, ×1, 31.47, +4.0
Li Li Li Pb Pb Pb Pb Li, ×2, 31.80, +18.1
Pb Pb Pb Li Li Pb Li Li, ×2, 32.90, +24.2
Pb Li Li Li Li Pb Pb Pb, ×2, 32.08, +16.5, left the framework
Li Li Pb Li Li Pb Pb Pb, ×2, 31.92, +12.8
Pb Li Pb Li Pb Li Pb Li, ×1, 32.79, +27.1
Pb Li Pb Li Pb Pb Li Li, ×2, 32.35, +27.9
Pb Li Li Pb Pb Pb Li Li, ×2, 32.85, +28.2
Pb Li Pb Pb Li Li Li Pb, ×2, 31.65, +15.6
Li Li Pb Pb Pb Pb Li Li, ×2, 32.23, +21.0, left the framework
Li Pb Pb Pb Li Pb Li Li, ×2, 32.60, +14.5, left the framework
Li Li Li Pb Li Pb Pb Pb, ×2, 31.80, +9.4
Pb Pb Li Pb Li Pb Li Li, ×2, 32.40, +18.9
Li Li Pb Pb Pb Li Pb Li, ×2, 31.74, +17.7
Li Li Pb Li Pb Pb Pb Li, ×2, 32.10, +22.2
Pb Li Li Li Pb Pb Pb Li, ×2, 32.60, +23.3, left the framework
Pb Li Pb Li Li Pb Li Pb, ×2, 32.17, +23.8
Li Pb Pb Li Li Pb Pb Li, ×1, 32.53, +19.1
Pb Li Li Li Pb Pb Li Pb, ×2, 32.42, +26.4
Li Li Pb Li Pb Pb Li Pb, ×2, 32.13, +20.1
Li Pb Pb Li Li Pb Li Pb, ×2, 32.39, +16.6
Pb Li Pb Li Li Pb Pb Li, ×2, 32.02, +21.9
Li Pb Li Pb Pb Pb Li Li, ×2, 32.39, +18.9, left the framework
Pb Li Pb Pb Li Li Pb Li, ×2, 31.61, +15.7
Li Li Pb Pb Pb Li Li Pb, ×2, 31.66, +15.9
Pb Li Pb Pb Li Pb Li Li, ×2, 32.38, +19.4
Pb Li Li Pb Pb Li Li Pb, ×1, 31.66, +23.1

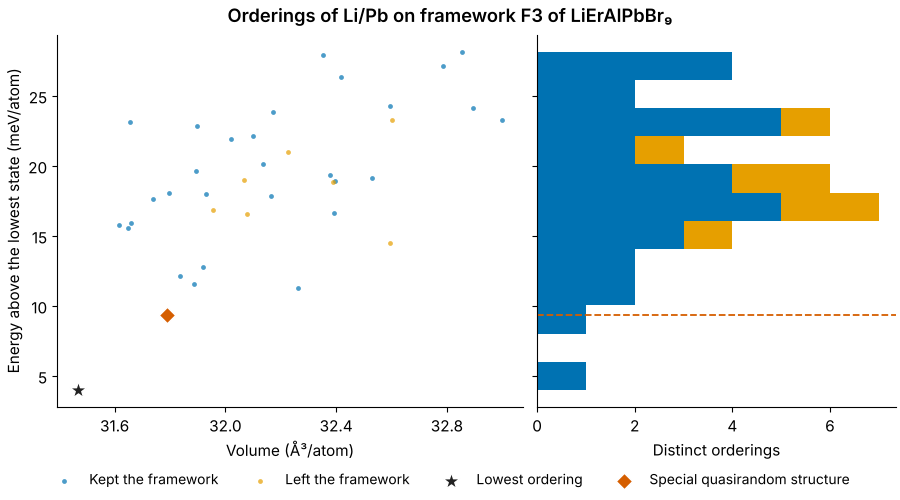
The 38 distinct orderings of Li/Pb in the 52-atom cell of framework F3 lie from +4.0 to +28.2 meV/atom once relaxed. The special quasirandom structure lies at +9.3. The mean over all arrangements is +19.0. In 7 the atoms left the framework.
